# The melt: density, structure, diffusion and viscosity: Rb3Cu2SeBr3, polymorph S1

The nominal charges in Rb3Cu2SeBr3 are Rb +1, Cu +1, Se -2 and Br -1.

Classical molecular dynamics of the melt in a learned interatomic potential, with diffusion from mean squared displacements and viscosity from the Green–Kubo relation. A melt has no memory of a polymorph, so this holds for the composition. The box holds 216 atoms for 82 ps, so the melt cannot part into two liquids or lose a gas as a real one might, and diffusion in so small a box is somewhat too slow. The nuclei are classical, and the potential has no explicit electrons.

A box of 216 atoms was melted at 1673 K and drawn out into a cube. Copies were run at 1.05, 1.2 and 1.35 times 950 K, a working value that was set from the runs on polymorph S1 and is not a melting point. Each settled for 12 ps and was measured for 20 ps at zero pressure, and then ran for 50 ps at its mean volume with a weak thermostat. The time step was 3 fs.

A run is left out if it swelled to over 2.5 times the volume of the crystal at rest, as when something boils off, or if its volume drifted steadily by over 6% from the first three tenths of the measured stretch to the last three. So is any run hotter than one that swelled.

| T (K) | Volume over the crystal's | Drift (%) | Kept |
| --- | --- | --- | --- |
| 1000 | 1.26 ± 0.02 | -4.4 | yes |
| 1140 | 1.34 ± 0.02 | 1.7 | yes |
| 1280 | 1.39 ± 0.02 | -1.0 | yes |

At 1000 K the volume still changed by over 3%, so the values there are rough.

## Density and heat capacity

The enthalpy is measured from the crystal at rest, whose volume is 32.87 Å³ per atom. Errors are from five blocks, and are doubled, since a melt's blocks are correlated. The density is 1.66054 × 78.020/V, where 78.020 is the mean atomic mass.

| T set (K) | T found (K) | Enthalpy (meV/atom) | V (Å³/atom) | Density (g/cm³) |
| --- | --- | --- | --- | --- |
| 1000 | 1014 | 404.0 ± 8.3 | 41.42 ± 0.75 | 3.128 ± 0.056 |
| 1140 | 1136 | 455.4 ± 8.5 | 43.90 ± 0.53 | 2.951 ± 0.036 |
| 1280 | 1250 | 489.6 ± 7.9 | 45.71 ± 0.65 | 2.834 ± 0.040 |

A melt that is still settling, or boiling, shows a drift. These are successive tenths of each measured stretch, as the enthalpy and V.

| Tenth | 1000 K | 1140 K | 1280 K |
| --- | --- | --- | --- |
| 1 | 418.5, 42.62 | 459.8, 43.94 | 488.5, 45.04 |
| 2 | 408.7, 42.79 | 434.4, 42.94 | 484.4, 46.50 |
| 3 | 409.0, 41.96 | 441.5, 42.85 | 486.3, 46.50 |
| 4 | 406.1, 41.38 | 446.9, 43.41 | 489.5, 46.90 |
| 5 | 412.5, 40.79 | 463.7, 44.65 | 493.0, 45.87 |
| 6 | 408.3, 41.91 | 455.4, 44.39 | 512.8, 45.55 |
| 7 | 396.7, 40.97 | 466.7, 44.86 | 486.6, 44.02 |
| 8 | 394.9, 40.29 | 467.6, 43.80 | 470.9, 45.30 |
| 9 | 392.2, 40.57 | 472.6, 44.34 | 483.7, 45.54 |
| 10 | 392.9, 40.93 | 445.2, 43.82 | 500.3, 45.85 |

A straight line's slope is Σ (T − T̄) y / Σ (T − T̄)², with the temperatures found, and its error is from the points' errors or their scatter, whichever is larger. With y = ln V the expansion is 11.64/27859 = 418 ± 97 × 10⁻⁶/K, and with y the enthalpy the heat capacity is 10125/27859 = 0.3634 meV/K per atom, or 4.22 ± 0.56 k.

## Structure

g(r) is the density of one element's atoms at a distance r from another's, over their mean density. It was gathered in steps of 0.05 Å, and is printed in steps of 0.1 Å from the first that isn't empty.

At 1000 K:

| r (Å) | Cu–Cu | Cu–Se | Cu–Br | Cu–Rb | Se–Se | Se–Br | Se–Rb | Br–Br | Br–Rb | Rb–Rb |
| --- | --- | --- | --- | --- | --- | --- | --- | --- | --- | --- |
| 2.05 | 0 | 0.71 | 0.05 | 0 | 0 | 0 | 0 | 0 | 0 | 0 |
| 2.15 | 0.34 | 7.12 | 0.50 | 0 | 0 | 0 | 0 | 0 | 0 | 0 |
| 2.25 | 2.08 | 21.54 | 1.48 | 0 | 0 | 0 | 0 | 0 | 0 | 0 |
| 2.35 | 5.76 | 26.13 | 1.70 | 0 | 0 | 0 | 0 | 0 | 0 | 0 |
| 2.45 | 9.14 | 19.24 | 1.43 | 0 | 0 | 0 | 0 | 0 | 0 | 0 |
| 2.55 | 10.91 | 12.01 | 0.95 | 0 | 0 | 0 | 0 | 0 | 0 | 0 |
| 2.65 | 10.62 | 6.80 | 0.59 | 0 | 0 | 0 | 0 | 0 | 0.01 | 0 |
| 2.75 | 9.03 | 4.21 | 0.45 | 0.01 | 0 | 0 | 0.01 | 0 | 0.07 | 0 |
| 2.85 | 8.04 | 3.28 | 0.35 | 0.03 | 0 | 0 | 0.02 | 0 | 0.36 | 0 |
| 2.95 | 6.41 | 2.41 | 0.25 | 0.09 | 0 | 0 | 0.14 | 0 | 1.15 | 0 |
| 3.05 | 5.60 | 2.07 | 0.24 | 0.17 | 0 | 0.01 | 0.44 | 0 | 2.37 | 0.01 |
| 3.15 | 4.53 | 1.81 | 0.20 | 0.25 | 0.02 | 0.02 | 0.81 | 0.02 | 3.46 | 0.03 |
| 3.25 | 4.26 | 1.69 | 0.20 | 0.34 | 0.06 | 0.06 | 1.14 | 0.04 | 4.36 | 0.06 |
| 3.35 | 3.61 | 1.70 | 0.20 | 0.46 | 0.42 | 0.11 | 1.38 | 0.08 | 4.33 | 0.12 |
| 3.45 | 3.24 | 1.71 | 0.19 | 0.55 | 0.60 | 0.23 | 1.42 | 0.19 | 3.91 | 0.17 |
| 3.55 | 3.12 | 1.90 | 0.24 | 0.64 | 1.02 | 0.33 | 1.45 | 0.24 | 3.31 | 0.22 |
| 3.65 | 3.08 | 2.04 | 0.22 | 0.72 | 1.66 | 0.53 | 1.29 | 0.45 | 2.67 | 0.35 |
| 3.75 | 2.97 | 2.33 | 0.25 | 0.72 | 2.83 | 0.65 | 1.03 | 0.59 | 2.23 | 0.50 |
| 3.85 | 3.00 | 2.42 | 0.25 | 0.80 | 3.17 | 0.82 | 1.05 | 0.84 | 1.78 | 0.61 |
| 3.95 | 3.03 | 2.67 | 0.31 | 0.82 | 4.02 | 0.94 | 0.85 | 1.07 | 1.45 | 0.76 |
| 4.05 | 3.25 | 2.90 | 0.29 | 0.83 | 5.22 | 1.02 | 0.83 | 1.19 | 1.18 | 0.92 |
| 4.15 | 3.16 | 2.98 | 0.32 | 0.79 | 6.38 | 1.04 | 0.74 | 1.29 | 1.05 | 1.11 |
| 4.25 | 3.19 | 3.30 | 0.37 | 0.79 | 7.73 | 1.14 | 0.65 | 1.44 | 0.89 | 1.21 |
| 4.35 | 3.14 | 3.38 | 0.40 | 0.73 | 9.04 | 1.15 | 0.53 | 1.58 | 0.77 | 1.31 |
| 4.45 | 3.17 | 3.60 | 0.41 | 0.75 | 10.07 | 1.16 | 0.62 | 1.60 | 0.68 | 1.54 |
| 4.55 | 3.07 | 3.60 | 0.47 | 0.73 | 9.70 | 0.99 | 0.55 | 1.61 | 0.62 | 1.54 |
| 4.65 | 3.14 | 3.55 | 0.52 | 0.74 | 8.02 | 0.93 | 0.52 | 1.67 | 0.57 | 1.59 |
| 4.75 | 3.01 | 3.68 | 0.54 | 0.74 | 5.85 | 0.74 | 0.55 | 1.60 | 0.51 | 1.56 |
| 4.85 | 2.94 | 3.46 | 0.57 | 0.73 | 3.74 | 0.64 | 0.47 | 1.59 | 0.56 | 1.64 |
| 4.95 | 2.83 | 3.09 | 0.58 | 0.74 | 2.82 | 0.62 | 0.51 | 1.60 | 0.54 | 1.60 |
| 5.05 | 2.79 | 2.90 | 0.56 | 0.76 | 1.90 | 0.62 | 0.47 | 1.55 | 0.51 | 1.55 |
| 5.15 | 2.80 | 2.70 | 0.63 | 0.75 | 1.55 | 0.56 | 0.51 | 1.51 | 0.51 | 1.58 |
| 5.25 | 2.64 | 2.41 | 0.64 | 0.79 | 1.46 | 0.56 | 0.54 | 1.40 | 0.51 | 1.49 |
| 5.35 | 2.49 | 2.36 | 0.67 | 0.83 | 1.31 | 0.62 | 0.51 | 1.39 | 0.56 | 1.45 |
| 5.45 | 2.41 | 2.31 | 0.69 | 0.87 | 1.05 | 0.59 | 0.53 | 1.31 | 0.60 | 1.37 |
| 5.55 | 2.29 | 2.11 | 0.69 | 0.87 | 1.09 | 0.56 | 0.54 | 1.25 | 0.58 | 1.29 |
| 5.65 | 2.25 | 2.13 | 0.75 | 0.85 | 0.99 | 0.61 | 0.60 | 1.20 | 0.56 | 1.25 |
| 5.75 | 2.16 | 2.20 | 0.79 | 0.85 | 1.21 | 0.54 | 0.60 | 1.21 | 0.64 | 1.22 |
| 5.85 | 2.22 | 2.16 | 0.86 | 0.81 | 1.10 | 0.60 | 0.64 | 1.16 | 0.66 | 1.23 |
| 5.95 | 2.06 | 2.20 | 0.84 | 0.83 | 1.09 | 0.64 | 0.64 | 1.12 | 0.72 | 1.17 |

At 1140 K:

| r (Å) | Cu–Cu | Cu–Se | Cu–Br | Cu–Rb | Se–Se | Se–Br | Se–Rb | Br–Br | Br–Rb | Rb–Rb |
| --- | --- | --- | --- | --- | --- | --- | --- | --- | --- | --- |
| 1.95 | 0 | 0.01 | 0 | 0 | 0 | 0 | 0 | 0 | 0 | 0 |
| 2.05 | 0.04 | 1.07 | 0.10 | 0 | 0 | 0 | 0 | 0 | 0 | 0 |
| 2.15 | 0.48 | 8.78 | 0.76 | 0 | 0 | 0 | 0 | 0 | 0 | 0 |
| 2.25 | 2.46 | 22.22 | 1.81 | 0 | 0 | 0 | 0 | 0 | 0 | 0 |
| 2.35 | 5.81 | 25.07 | 1.98 | 0 | 0 | 0 | 0 | 0 | 0 | 0 |
| 2.45 | 9.14 | 18.48 | 1.45 | 0 | 0 | 0 | 0 | 0 | 0 | 0 |
| 2.55 | 9.95 | 11.48 | 1.02 | 0 | 0 | 0 | 0 | 0 | 0 | 0 |
| 2.65 | 9.89 | 7.53 | 0.65 | 0 | 0 | 0 | 0 | 0 | 0 | 0 |
| 2.75 | 8.86 | 4.78 | 0.45 | 0.02 | 0 | 0 | 0 | 0 | 0.09 | 0 |
| 2.85 | 7.60 | 3.46 | 0.33 | 0.07 | 0 | 0 | 0.05 | 0 | 0.45 | 0 |
| 2.95 | 6.66 | 2.62 | 0.23 | 0.11 | 0 | 0 | 0.25 | 0 | 1.27 | 0.01 |
| 3.05 | 5.36 | 2.15 | 0.23 | 0.19 | 0.04 | 0 | 0.50 | 0 | 2.55 | 0 |
| 3.15 | 4.63 | 1.95 | 0.19 | 0.31 | 0.17 | 0.01 | 0.86 | 0.02 | 3.48 | 0.03 |
| 3.25 | 3.92 | 1.86 | 0.20 | 0.44 | 0.23 | 0.04 | 1.23 | 0.07 | 3.99 | 0.07 |
| 3.35 | 3.85 | 1.78 | 0.20 | 0.54 | 0.51 | 0.13 | 1.33 | 0.12 | 4.05 | 0.09 |
| 3.45 | 3.48 | 1.95 | 0.17 | 0.59 | 0.76 | 0.16 | 1.56 | 0.22 | 3.62 | 0.17 |
| 3.55 | 3.18 | 2.06 | 0.21 | 0.65 | 1.21 | 0.30 | 1.39 | 0.35 | 3.11 | 0.25 |
| 3.65 | 3.09 | 2.15 | 0.25 | 0.77 | 1.88 | 0.41 | 1.17 | 0.45 | 2.65 | 0.33 |
| 3.75 | 3.19 | 2.30 | 0.26 | 0.79 | 2.78 | 0.59 | 1.26 | 0.62 | 2.14 | 0.48 |
| 3.85 | 3.14 | 2.44 | 0.25 | 0.85 | 3.91 | 0.62 | 1.04 | 0.82 | 1.80 | 0.55 |
| 3.95 | 3.04 | 2.79 | 0.26 | 0.77 | 4.83 | 0.76 | 1.01 | 1.02 | 1.46 | 0.70 |
| 4.05 | 3.22 | 2.89 | 0.32 | 0.88 | 5.33 | 0.83 | 0.86 | 1.09 | 1.27 | 0.81 |
| 4.15 | 3.29 | 3.21 | 0.35 | 0.88 | 6.49 | 0.99 | 0.81 | 1.18 | 1.05 | 1.03 |
| 4.25 | 3.14 | 3.33 | 0.37 | 0.77 | 7.45 | 1.05 | 0.69 | 1.29 | 0.88 | 1.10 |
| 4.35 | 3.15 | 3.40 | 0.40 | 0.83 | 8.76 | 1.17 | 0.62 | 1.40 | 0.83 | 1.21 |
| 4.45 | 3.22 | 3.54 | 0.43 | 0.81 | 10.11 | 1.15 | 0.55 | 1.49 | 0.74 | 1.39 |
| 4.55 | 3.15 | 3.51 | 0.50 | 0.79 | 9.56 | 1.13 | 0.63 | 1.51 | 0.65 | 1.45 |
| 4.65 | 3.14 | 3.52 | 0.49 | 0.75 | 7.51 | 0.99 | 0.54 | 1.51 | 0.61 | 1.49 |
| 4.75 | 3.08 | 3.38 | 0.55 | 0.77 | 5.98 | 0.88 | 0.51 | 1.59 | 0.63 | 1.53 |
| 4.85 | 2.87 | 3.38 | 0.52 | 0.75 | 4.44 | 0.73 | 0.50 | 1.56 | 0.59 | 1.45 |
| 4.95 | 3.02 | 3.32 | 0.53 | 0.74 | 2.69 | 0.65 | 0.53 | 1.45 | 0.57 | 1.55 |
| 5.05 | 2.91 | 2.86 | 0.59 | 0.78 | 2.40 | 0.66 | 0.50 | 1.49 | 0.58 | 1.57 |
| 5.15 | 2.86 | 2.93 | 0.63 | 0.80 | 1.57 | 0.64 | 0.52 | 1.41 | 0.56 | 1.52 |
| 5.25 | 2.67 | 2.53 | 0.65 | 0.80 | 1.30 | 0.62 | 0.54 | 1.40 | 0.56 | 1.48 |
| 5.35 | 2.70 | 2.44 | 0.66 | 0.88 | 1.30 | 0.62 | 0.55 | 1.36 | 0.57 | 1.41 |
| 5.45 | 2.60 | 2.40 | 0.70 | 0.88 | 1.17 | 0.63 | 0.55 | 1.28 | 0.57 | 1.38 |
| 5.55 | 2.38 | 2.40 | 0.70 | 0.87 | 1.23 | 0.58 | 0.57 | 1.24 | 0.61 | 1.34 |
| 5.65 | 2.46 | 2.34 | 0.75 | 0.89 | 1.23 | 0.59 | 0.64 | 1.30 | 0.66 | 1.25 |
| 5.75 | 2.36 | 2.24 | 0.77 | 0.87 | 1.22 | 0.61 | 0.66 | 1.22 | 0.67 | 1.25 |
| 5.85 | 2.16 | 2.19 | 0.82 | 0.85 | 1.11 | 0.67 | 0.63 | 1.21 | 0.68 | 1.28 |
| 5.95 | 2.16 | 2.33 | 0.80 | 0.79 | 1.25 | 0.64 | 0.69 | 1.17 | 0.76 | 1.27 |

At 1280 K:

| r (Å) | Cu–Cu | Cu–Se | Cu–Br | Cu–Rb | Se–Se | Se–Br | Se–Rb | Br–Br | Br–Rb | Rb–Rb |
| --- | --- | --- | --- | --- | --- | --- | --- | --- | --- | --- |
| 1.95 | 0 | 0.03 | 0 | 0 | 0 | 0 | 0 | 0 | 0 | 0 |
| 2.05 | 0.09 | 1.44 | 0.14 | 0 | 0 | 0 | 0 | 0 | 0 | 0 |
| 2.15 | 0.60 | 9.90 | 0.91 | 0 | 0 | 0 | 0 | 0 | 0 | 0 |
| 2.25 | 3.02 | 22.19 | 1.75 | 0 | 0 | 0 | 0 | 0 | 0 | 0 |
| 2.35 | 6.66 | 25.36 | 1.83 | 0 | 0 | 0 | 0 | 0 | 0 | 0 |
| 2.45 | 9.22 | 19.55 | 1.39 | 0 | 0 | 0 | 0 | 0 | 0 | 0 |
| 2.55 | 10.67 | 12.24 | 0.92 | 0 | 0 | 0 | 0 | 0 | 0 | 0 |
| 2.65 | 10.26 | 7.47 | 0.56 | 0.01 | 0 | 0 | 0 | 0 | 0.02 | 0 |
| 2.75 | 8.98 | 4.91 | 0.42 | 0.03 | 0 | 0 | 0 | 0 | 0.14 | 0 |
| 2.85 | 8.33 | 3.42 | 0.30 | 0.06 | 0.03 | 0 | 0.08 | 0 | 0.62 | 0 |
| 2.95 | 6.78 | 2.53 | 0.23 | 0.13 | 0 | 0 | 0.24 | 0 | 1.51 | 0.01 |
| 3.05 | 5.55 | 2.29 | 0.23 | 0.17 | 0.12 | 0.01 | 0.51 | 0.01 | 2.56 | 0.02 |
| 3.15 | 4.73 | 2.04 | 0.20 | 0.26 | 0.11 | 0.04 | 0.70 | 0.04 | 3.49 | 0.03 |
| 3.25 | 4.51 | 1.89 | 0.13 | 0.43 | 0.28 | 0.10 | 1.16 | 0.06 | 4.04 | 0.09 |
| 3.35 | 4.13 | 1.72 | 0.16 | 0.45 | 0.53 | 0.17 | 1.35 | 0.14 | 3.91 | 0.12 |
| 3.45 | 3.96 | 2.05 | 0.16 | 0.65 | 0.78 | 0.20 | 1.49 | 0.22 | 3.56 | 0.23 |
| 3.55 | 3.56 | 2.16 | 0.19 | 0.61 | 1.45 | 0.28 | 1.35 | 0.39 | 3.14 | 0.30 |
| 3.65 | 3.59 | 2.27 | 0.19 | 0.76 | 2.28 | 0.48 | 1.18 | 0.50 | 2.58 | 0.39 |
| 3.75 | 3.38 | 2.38 | 0.24 | 0.72 | 2.78 | 0.52 | 1.04 | 0.66 | 2.05 | 0.46 |
| 3.85 | 3.09 | 2.72 | 0.31 | 0.76 | 3.27 | 0.66 | 1.05 | 0.80 | 1.75 | 0.58 |
| 3.95 | 3.39 | 2.93 | 0.28 | 0.79 | 4.39 | 0.76 | 0.91 | 0.93 | 1.44 | 0.75 |
| 4.05 | 3.11 | 3.29 | 0.28 | 0.71 | 5.48 | 0.95 | 0.87 | 1.03 | 1.24 | 0.81 |
| 4.15 | 3.39 | 3.39 | 0.33 | 0.81 | 6.22 | 0.95 | 0.76 | 1.18 | 1.13 | 1.00 |
| 4.25 | 3.41 | 3.60 | 0.31 | 0.81 | 7.69 | 0.89 | 0.69 | 1.33 | 0.98 | 1.02 |
| 4.35 | 3.18 | 3.75 | 0.37 | 0.75 | 8.94 | 1.02 | 0.67 | 1.38 | 0.85 | 1.25 |
| 4.45 | 3.35 | 4.02 | 0.42 | 0.79 | 10.47 | 1.05 | 0.62 | 1.46 | 0.77 | 1.35 |
| 4.55 | 3.28 | 3.78 | 0.44 | 0.72 | 10.50 | 0.91 | 0.60 | 1.45 | 0.73 | 1.34 |
| 4.65 | 3.17 | 3.74 | 0.47 | 0.79 | 8.80 | 0.94 | 0.56 | 1.46 | 0.65 | 1.37 |
| 4.75 | 3.05 | 3.67 | 0.49 | 0.77 | 5.96 | 0.72 | 0.55 | 1.50 | 0.62 | 1.40 |
| 4.85 | 3.04 | 3.53 | 0.51 | 0.80 | 4.37 | 0.58 | 0.53 | 1.56 | 0.62 | 1.50 |
| 4.95 | 2.83 | 3.42 | 0.56 | 0.76 | 3.36 | 0.59 | 0.60 | 1.47 | 0.62 | 1.45 |
| 5.05 | 2.94 | 3.41 | 0.57 | 0.80 | 2.98 | 0.63 | 0.53 | 1.45 | 0.58 | 1.51 |
| 5.15 | 2.76 | 2.89 | 0.57 | 0.80 | 2.07 | 0.64 | 0.58 | 1.44 | 0.58 | 1.48 |
| 5.25 | 2.63 | 2.70 | 0.60 | 0.85 | 1.86 | 0.61 | 0.50 | 1.39 | 0.59 | 1.44 |
| 5.35 | 2.57 | 2.67 | 0.63 | 0.85 | 1.52 | 0.54 | 0.56 | 1.36 | 0.56 | 1.42 |
| 5.45 | 2.56 | 2.61 | 0.67 | 0.90 | 1.54 | 0.57 | 0.55 | 1.35 | 0.60 | 1.42 |
| 5.55 | 2.46 | 2.55 | 0.70 | 0.87 | 1.26 | 0.64 | 0.58 | 1.25 | 0.63 | 1.39 |
| 5.65 | 2.37 | 2.38 | 0.72 | 0.83 | 1.29 | 0.62 | 0.57 | 1.30 | 0.64 | 1.28 |
| 5.75 | 2.38 | 2.39 | 0.77 | 0.82 | 1.29 | 0.61 | 0.61 | 1.27 | 0.68 | 1.32 |
| 5.85 | 2.42 | 2.50 | 0.76 | 0.91 | 1.35 | 0.61 | 0.63 | 1.23 | 0.72 | 1.26 |
| 5.95 | 2.19 | 2.37 | 0.81 | 0.81 | 1.29 | 0.64 | 0.69 | 1.19 | 0.73 | 1.20 |

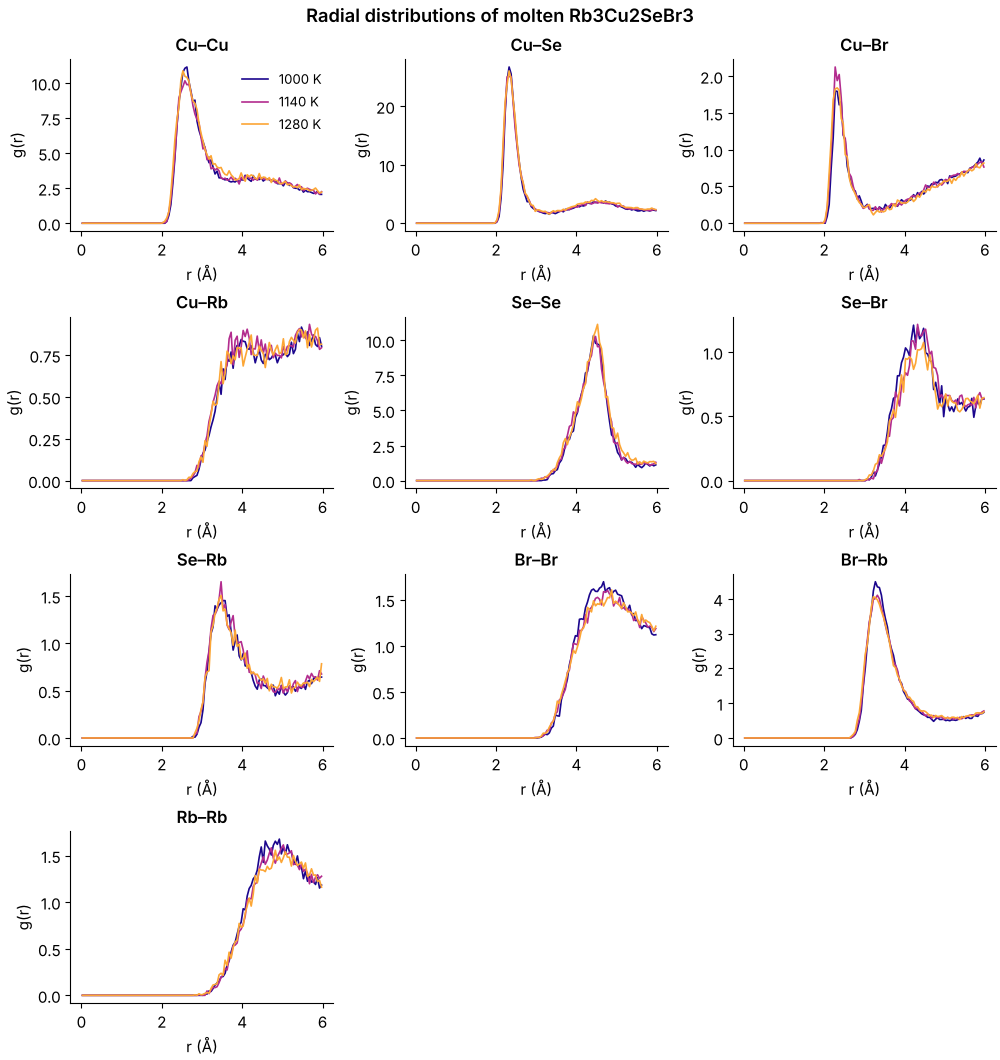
The radial distribution of each pair of elements in molten Rb3Cu2SeBr3, at 1000, 1140 and 1280 K.

The number of neighbours is the integral of 4πr²ρ g(r) out to the minimum after the first peak, on the finer steps. A peak under 0.8 doesn't count, and a pair is left out unless g(r), smoothed, then falls to under 1 and under 0.6 of the peak within the range gathered.

| T (K) | Pair | Peak (Å) | Height | Minimum (Å) | Of the second round the first | Of the first round the second |
| --- | --- | --- | --- | --- | --- | --- |
| 1000 | Cu–Br | 2.27 | 1.8 | 3.30 | 0.54 | 0.36 |
| 1140 | Cu–Br | 2.27 | 2.1 | 3.45 | 0.59 | 0.39 |
| 1280 | Cu–Br | 2.33 | 1.8 | 3.30 | 0.51 | 0.34 |
| 1000 | Se–Br | 4.23 | 1.2 | 5.20 | 2.73 | 0.91 |
| 1140 | Se–Br | 4.33 | 1.2 | 5.60 | 3.25 | 1.08 |
| 1280 | Se–Br | 4.48 | 1.1 | 5.40 | 2.58 | 0.86 |
| 1000 | Se–Rb | 3.58 | 1.5 | 5.10 | 2.71 | 0.90 |
| 1140 | Se–Rb | 3.48 | 1.7 | 4.85 | 2.38 | 0.79 |
| 1280 | Se–Rb | 3.48 | 1.5 | 5.25 | 2.76 | 0.92 |
| 1000 | Br–Rb | 3.28 | 4.5 | 5.15 | 5.39 | 5.39 |
| 1140 | Br–Rb | 3.33 | 4.1 | 5.25 | 5.24 | 5.24 |
| 1280 | Br–Rb | 3.23 | 4.1 | 5.40 | 5.33 | 5.33 |

## Diffusion

The mean squared displacement of Cu, in Å²:

| Time (ps) | 1000 K | 1140 K | 1280 K |
| --- | --- | --- | --- |
| 0.1 | 0.26 | 0.29 | 0.32 |
| 0.2 | 0.64 | 0.75 | 0.83 |
| 0.3 | 0.95 | 1.13 | 1.25 |
| 0.4 | 1.19 | 1.45 | 1.61 |
| 0.7 | 1.85 | 2.37 | 2.64 |
| 1.2 | 2.75 | 3.75 | 4.19 |
| 1.9 | 3.92 | 5.54 | 6.23 |
| 3.1 | 5.72 | 8.46 | 9.52 |
| 5.0 | 8.48 | 12.52 | 14.48 |
| 7.5 | 11.92 | 17.97 | 21.09 |
| 10.0 | 14.90 | 22.36 | 27.31 |
| 12.5 | 17.85 | 26.56 | 32.93 |
| 15.0 | 20.66 | 31.19 | 38.26 |
| 17.5 | 23.36 | 35.25 | 42.29 |
| 20.0 | 26.14 | 38.67 | 46.91 |

The mean squared displacement of Se, in Å²:

| Time (ps) | 1000 K | 1140 K | 1280 K |
| --- | --- | --- | --- |
| 0.1 | 0.17 | 0.20 | 0.23 |
| 0.2 | 0.36 | 0.44 | 0.49 |
| 0.3 | 0.55 | 0.68 | 0.76 |
| 0.4 | 0.71 | 0.90 | 1.00 |
| 0.7 | 1.12 | 1.49 | 1.64 |
| 1.2 | 1.64 | 2.34 | 2.58 |
| 1.9 | 2.28 | 3.41 | 3.83 |
| 3.1 | 3.23 | 5.21 | 5.92 |
| 5.0 | 4.55 | 7.86 | 9.16 |
| 7.5 | 6.55 | 11.59 | 13.79 |
| 10.0 | 8.54 | 14.94 | 18.13 |
| 12.5 | 10.41 | 18.43 | 21.69 |
| 15.0 | 12.23 | 22.18 | 25.11 |
| 17.5 | 14.40 | 24.40 | 28.68 |
| 20.0 | 16.52 | 26.87 | 31.55 |

The mean squared displacement of Br, in Å²:

| Time (ps) | 1000 K | 1140 K | 1280 K |
| --- | --- | --- | --- |
| 0.1 | 0.26 | 0.30 | 0.34 |
| 0.2 | 0.74 | 0.87 | 0.99 |
| 0.3 | 1.17 | 1.42 | 1.65 |
| 0.4 | 1.53 | 1.91 | 2.26 |
| 0.7 | 2.40 | 3.19 | 3.87 |
| 1.2 | 3.62 | 5.06 | 6.33 |
| 1.9 | 5.17 | 7.42 | 9.57 |
| 3.1 | 7.53 | 11.22 | 14.91 |
| 5.0 | 11.07 | 17.38 | 23.03 |
| 7.5 | 15.77 | 25.63 | 34.02 |
| 10.0 | 20.22 | 33.77 | 44.25 |
| 12.5 | 25.05 | 41.43 | 54.62 |
| 15.0 | 29.50 | 49.54 | 65.31 |
| 17.5 | 34.22 | 57.40 | 74.91 |
| 20.0 | 39.10 | 65.97 | 84.87 |

The mean squared displacement of Rb, in Å²:

| Time (ps) | 1000 K | 1140 K | 1280 K |
| --- | --- | --- | --- |
| 0.1 | 0.25 | 0.29 | 0.32 |
| 0.2 | 0.75 | 0.88 | 0.97 |
| 0.3 | 1.21 | 1.46 | 1.64 |
| 0.4 | 1.61 | 1.99 | 2.27 |
| 0.7 | 2.59 | 3.38 | 3.93 |
| 1.2 | 3.97 | 5.44 | 6.47 |
| 1.9 | 5.70 | 8.03 | 9.89 |
| 3.1 | 8.51 | 12.23 | 15.64 |
| 5.0 | 12.82 | 18.92 | 24.87 |
| 7.5 | 18.62 | 28.43 | 37.50 |
| 10.0 | 23.82 | 37.21 | 49.50 |
| 12.5 | 28.75 | 45.67 | 60.40 |
| 15.0 | 33.29 | 55.05 | 71.42 |
| 17.5 | 37.60 | 63.92 | 82.44 |
| 20.0 | 41.50 | 72.19 | 94.31 |

D is a sixth of the slope between a tenth and four tenths of the run, with an error from resampling the atoms. The table has it in 10⁻⁵ cm²/s, which is a tenth of an Å²/ps.

| Element | 1000 K | 1140 K | 1280 K |
| --- | --- | --- | --- |
| Cu | 1.94 ± 0.18 | 2.89 ± 0.28 | 3.58 ± 0.47 |
| Se | 1.31 ± 0.15 | 2.14 ± 0.24 | 2.47 ± 0.28 |
| Br | 3.09 ± 0.23 | 5.34 ± 0.40 | 6.85 ± 0.51 |
| Rb | 3.17 ± 0.28 | 5.90 ± 0.40 | 7.60 ± 0.59 |

## Viscosity

The viscosity is V/kT times the integral of a shear stress's correlation with itself. Five independent shear stresses were followed, each in two halves of the run, and the error is the standard error of those ten. The table has the integral in mPa s against its upper limit.

| Limit (ps) | 1000 K | 1140 K | 1280 K |
| --- | --- | --- | --- |
| 0.2 | 0.78 ± 0.05 | 0.54 ± 0.03 | 0.60 ± 0.04 |
| 0.4 | 1.01 ± 0.08 | 0.61 ± 0.05 | 0.72 ± 0.07 |
| 0.6 | 1.17 ± 0.11 | 0.66 ± 0.07 | 0.78 ± 0.09 |
| 0.8 | 1.31 ± 0.13 | 0.70 ± 0.09 | 0.79 ± 0.13 |
| 1.0 | 1.40 ± 0.14 | 0.69 ± 0.09 | 0.81 ± 0.16 |
| 1.2 | 1.50 ± 0.14 | 0.69 ± 0.11 | 0.84 ± 0.19 |
| 1.4 | 1.59 ± 0.15 | 0.69 ± 0.11 | 0.89 ± 0.21 |
| 1.6 | 1.64 ± 0.15 | 0.68 ± 0.12 | 0.90 ± 0.24 |
| 1.8 | 1.70 ± 0.17 | 0.61 ± 0.12 | 0.90 ± 0.26 |
| 2.0 | 1.73 ± 0.20 | 0.60 ± 0.14 | 0.91 ± 0.28 |
| 2.2 | 1.78 ± 0.22 | 0.59 ± 0.14 | 0.91 ± 0.29 |
| 2.4 | 1.86 ± 0.24 | 0.60 ± 0.13 | 0.93 ± 0.31 |
| 2.6 | 1.93 ± 0.24 | 0.59 ± 0.13 | 0.96 ± 0.33 |
| 2.8 | 1.97 ± 0.24 | 0.58 ± 0.13 | 0.96 ± 0.34 |
| 3.0 | 1.99 ± 0.24 | 0.58 ± 0.13 | 0.92 ± 0.36 |
| 3.2 | 2.05 ± 0.23 | 0.58 ± 0.14 | 0.89 ± 0.36 |
| 3.4 | 2.10 ± 0.23 | 0.56 ± 0.15 | 0.87 ± 0.37 |
| 3.6 | 2.09 ± 0.23 | 0.54 ± 0.16 | 0.89 ± 0.39 |
| 3.8 | 2.13 ± 0.23 | 0.50 ± 0.15 | 0.90 ± 0.41 |
| 4.0 | 2.14 ± 0.24 | 0.50 ± 0.16 | 0.93 ± 0.43 |

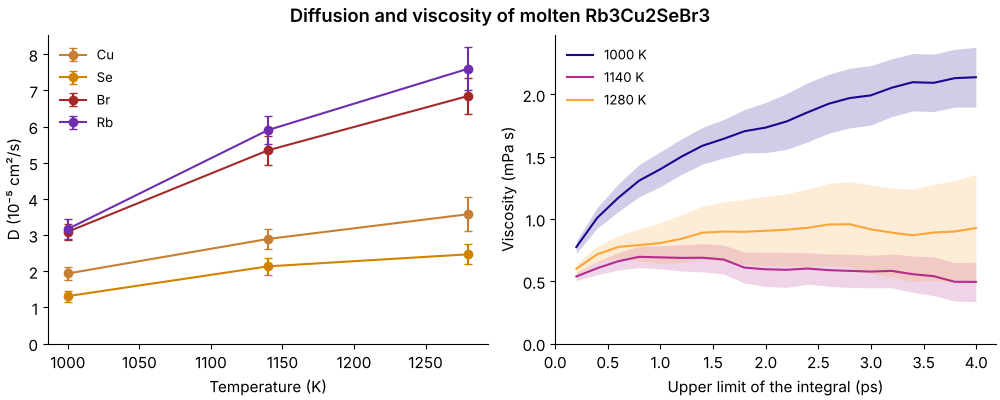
Each element's diffusion coefficient in molten Rb3Cu2SeBr3 against temperature (left), and the Green–Kubo integral of its shear stress with its standard error (right). Its noise grows with the limit, so a viscosity is read from the first stretch that rises by under 15%, if there is one, and leaves out any later drift.

Noise grows with the limit, so the value taken is the mean over the first stretch, from 0.6, 1, 1.4 or 2 ps to twice that, in which the integral rises by under 15%. Half that stretch's change is added to its error in quadrature. Failing such a stretch the last is used, and gives only a lower limit if the rise is larger than the error. At 1000 K it is over 1.98 ± 0.31 mPa s, from 2 to 4 ps. At 1140 K it is 0.68 ± 0.09 mPa s, from 0.6 to 1.2 ps. At 1280 K it is 0.80 ± 0.15 mPa s, from 0.6 to 1.2 ps.
